# Photoelasticity: K4TlSb6AuO18, polymorph F1

The nominal charges in K4TlSb6AuO18 are K +1, Tl +1, Sb +5, Au +1 and O -2.

## Ordering F1-14 (P1)

It stands for 64% of the polymorph at 300 K. Its modes are its own, so what follows isn't averaged with other orderings.

The modes are from r²SCAN+rVV10, and the response to a field from r²SCAN, in our DFT code.

A strain changes the refractive indices. The photoelastic tensor p is the slope of the inverse of ε∞ against the strain.

The relaxed cell was strained in each of the six ways, in both senses, with the atoms held at their fractional places. The stress in GPa, positive in tension, and the forces in eV/Å are from r²SCAN+rVV10 on a mesh of 4×4×2 k-points. ε∞ is from r²SCAN on a mesh of 3×3×2. Shears are engineering strains, and tensors are listed as xx, yy, zz, yz, xz and xy. Our DFT code returned:

```
strain xx +1%
stress 2.3840 0.7397 0.6939 -0.0037 -0.0050 -0.0068
ε∞ 3.672424 3.535513 3.198213 -0.006030 0.001303 0.008747
O1 -0.06860 0.01256 -0.03305
O2 0.08842 0.01860 -0.05356
O3 -0.01460 0.05002 -0.07881
O4 0.06026 -0.02490 -0.05043
O5 -0.06813 -0.02680 -0.04311
O6 -0.01529 -0.05262 -0.08970
O7 -0.07733 -0.03078 0.05724
O8 0.06850 -0.02577 0.04183
O9 0.00054 -0.05582 0.10415
O10 0.08294 0.02158 0.04219
O11 -0.07358 0.02168 0.04867
O12 0.01056 0.05952 0.09055
O13 -0.07877 0.01189 -0.04446
O14 0.08430 0.02291 -0.05384
O15 -0.00060 0.06218 -0.10633
O16 0.06104 -0.02738 -0.04409
O17 -0.07272 -0.03100 -0.04133
O18 0.00588 -0.05785 -0.09517
O19 -0.05967 -0.02556 0.04028
O20 0.07550 -0.03349 0.04843
O21 0.00169 -0.05169 0.09268
O22 0.07492 0.02036 0.03881
O23 -0.08407 0.02616 0.04651
O24 0.02210 0.06445 0.09919
O25 -0.09493 0.02102 -0.03501
O26 0.07325 0.01576 -0.04554
O27 -0.00940 0.05664 -0.09551
O28 0.06322 -0.02097 -0.05017
O29 -0.05492 -0.03008 -0.04099
O30 -0.00044 -0.06410 -0.12058
O31 -0.06448 -0.03103 0.04432
O32 0.05665 -0.02517 0.03502
O33 0.01192 -0.05472 0.09011
O34 0.07675 0.01136 0.03106
O35 -0.09664 0.02342 0.05956
O36 0.00592 0.03940 0.03888
K1 -0.01485 0.02955 -0.02361
K2 0.01631 0.03083 0.02675
K3 0.01446 0.02537 0.02459
K4 0.00030 -0.01433 0.01897
K5 -0.01239 0.02628 -0.02278
K6 0.01728 0.02985 0.02814
K7 -0.00164 0.00696 0.00733
K8 -0.01779 0.03142 -0.02697
Sb1 0.22717 0.02635 0.00559
Sb2 -0.21345 0.02453 -0.03923
Sb3 -0.22033 -0.01684 -0.01370
Sb4 0.21010 -0.00060 -0.02073
Sb5 0.21979 -0.01742 0.00185
Sb6 -0.24734 0.00892 -0.01221
Sb7 -0.22300 -0.03305 -0.02262
Sb8 0.24465 -0.01876 0.01424
Sb9 0.19811 0.02097 0.04914
Sb10 -0.22539 0.00175 0.02103
Sb11 -0.18551 -0.00253 0.01491
Sb12 0.23240 -0.03280 0.03330
Au1 0.00247 -0.00536 -0.00101
Au2 -0.00783 -0.00306 0.02353
Tl1 0.00022 0.00850 0.01320
Tl2 -0.00393 -0.01630 -0.02754

strain xx -1%
stress -2.5475 -0.7902 -0.7632 0.0035 0.0053 0.0077
ε∞ 3.626012 3.512432 3.196605 -0.004367 -0.000413 0.011935
O1 0.06901 -0.01717 0.03732
O2 -0.09483 -0.02354 0.05677
O3 0.01504 -0.05720 0.09179
O4 -0.06506 0.02794 0.05275
O5 0.07295 0.02968 0.04561
O6 0.01790 0.05831 0.10261
O7 0.08312 0.03381 -0.06018
O8 -0.07314 0.03040 -0.04427
O9 -0.00257 0.06016 -0.11956
O10 -0.08800 -0.02483 -0.04541
O11 0.07808 -0.02414 -0.05189
O12 -0.01323 -0.06510 -0.10377
O13 0.08468 -0.01442 0.04697
O14 -0.09035 -0.02772 0.05726
O15 0.00180 -0.07039 0.12019
O16 -0.06512 0.03338 0.04736
O17 0.07794 0.03455 0.04246
O18 -0.00505 0.06463 0.11010
O19 0.06420 0.02931 -0.04307
O20 -0.08042 0.03735 -0.05184
O21 -0.00237 0.05838 -0.10638
O22 -0.07560 -0.02222 -0.04457
O23 0.08997 -0.03170 -0.05042
O24 -0.02439 -0.07139 -0.11275
O25 0.10115 -0.02404 0.03626
O26 -0.07905 -0.01875 0.05069
O27 0.01248 -0.06507 0.10908
O28 -0.07073 0.02412 0.05180
O29 0.05805 0.03269 0.04303
O30 -0.00008 0.06985 0.13477
O31 0.06892 0.03540 -0.04651
O32 -0.06163 0.02673 -0.03657
O33 -0.01450 0.06272 -0.10243
O34 -0.08171 -0.01387 -0.03172
O35 0.10454 -0.02909 -0.06170
O36 -0.00500 -0.04216 -0.05229
K1 0.01639 -0.03145 0.02461
K2 -0.01759 -0.03241 -0.02761
K3 -0.01623 -0.02701 -0.02511
K4 -0.00120 0.01491 -0.02040
K5 0.01295 -0.02792 0.02387
K6 -0.01845 -0.03239 -0.02842
K7 0.00168 -0.00567 -0.00987
K8 0.01977 -0.03317 0.02768
Sb1 -0.24795 -0.02990 -0.00976
Sb2 0.23788 -0.02579 0.04116
Sb3 0.24292 0.01851 0.01778
Sb4 -0.23130 0.00072 0.02000
Sb5 -0.24135 0.02006 -0.00410
Sb6 0.26914 -0.00827 0.01239
Sb7 0.24406 0.03405 0.03002
Sb8 -0.26786 0.02413 -0.01608
Sb9 -0.22144 -0.02274 -0.05514
Sb10 0.24852 -0.00267 -0.01817
Sb11 0.20684 0.00374 -0.01521
Sb12 -0.25314 0.03686 -0.03492
Au1 -0.00625 0.00535 0.00247
Au2 0.01165 0.00372 -0.02303
Tl1 -0.00090 -0.00819 -0.01232
Tl2 0.00487 0.01893 0.02863

strain yy +1%
stress 0.7345 2.3953 0.6556 0.0019 -0.0016 -0.0061
ε∞ 3.659972 3.555674 3.199251 -0.004101 0.000150 0.010016
O1 -0.01299 -0.08511 -0.06286
O2 0.02413 -0.08227 -0.09095
O3 -0.00161 0.06753 -0.02005
O4 0.01681 0.06901 -0.07405
O5 -0.01960 0.06349 -0.08001
O6 0.00137 -0.03322 -0.02601
O7 -0.02066 0.06041 0.07040
O8 0.01900 0.08375 0.08524
O9 -0.00314 -0.03367 0.02163
O10 0.02117 -0.09025 0.07800
O11 -0.01679 -0.09447 0.09851
O12 -0.00285 0.07623 0.03150
O13 -0.01650 -0.09557 -0.09107
O14 0.01240 -0.06864 -0.06859
O15 0.00221 0.06870 -0.04011
O16 0.01536 0.05867 -0.07536
O17 -0.02227 0.08103 -0.08869
O18 0.00244 -0.04665 -0.03313
O19 -0.01158 0.08005 0.08653
O20 0.01836 0.06382 0.07931
O21 -0.00399 -0.04092 0.02711
O22 0.02072 -0.05556 0.05737
O23 -0.02630 -0.06841 0.07839
O24 -0.00567 0.06986 0.03349
O25 -0.01161 -0.08842 -0.07150
O26 0.01972 -0.04957 -0.03508
O27 0.00390 0.07147 -0.03951
O28 0.01770 0.07832 -0.07964
O29 -0.01345 0.07264 -0.08198
O30 0.00609 -0.03637 -0.01693
O31 -0.02600 0.07029 0.08770
O32 0.00521 0.08502 0.08924
O33 -0.00028 -0.03873 0.03234
O34 0.01856 -0.10081 0.08805
O35 -0.03203 -0.06146 0.07178
O36 -0.00358 0.05594 0.03710
K1 0.01676 -0.02244 -0.02329
K2 -0.01579 -0.02933 0.02620
K3 -0.01670 -0.02999 0.02557
K4 -0.00549 0.00603 0.01363
K5 0.01764 -0.03168 -0.02791
K6 -0.01623 -0.03033 0.02637
K7 0.01082 -0.00734 -0.00283
K8 0.01665 -0.02764 -0.02680
Sb1 -0.21900 -0.02167 0.00111
Sb2 0.20812 0.00979 0.00096
Sb3 0.22170 0.00580 -0.00850
Sb4 -0.20663 0.03247 0.01094
Sb5 -0.22349 0.00624 0.01525
Sb6 0.22899 -0.00093 -0.02141
Sb7 0.22550 -0.01395 0.02186
Sb8 -0.22609 0.01816 -0.00137
Sb9 -0.21845 0.03271 -0.00692
Sb10 0.22171 -0.03953 -0.04262
Sb11 0.22365 0.02046 -0.00779
Sb12 -0.22468 -0.01621 -0.01967
Au1 -0.00605 0.00644 -0.00071
Au2 0.00463 -0.02004 -0.02005
Tl1 -0.00291 0.02402 0.00927
Tl2 0.01107 0.02286 -0.01951

strain yy -1%
stress -0.7958 -2.5508 -0.7223 -0.0016 0.0024 0.0067
ε∞ 3.637066 3.493287 3.195670 -0.006171 0.000725 0.010573
O1 0.00927 0.09279 0.07358
O2 -0.02536 0.09223 0.10066
O3 0.00049 -0.06715 0.01947
O4 -0.01803 -0.07979 0.08309
O5 0.02015 -0.07484 0.09002
O6 -0.00130 0.03160 0.02457
O7 0.02252 -0.07075 -0.07892
O8 -0.01907 -0.09540 -0.09640
O9 0.00243 0.03096 -0.02198
O10 -0.02140 0.10314 -0.08900
O11 0.01683 0.10860 -0.11000
O12 0.00268 -0.07676 -0.03070
O13 0.01740 0.10777 0.10138
O14 -0.01349 0.07840 0.07728
O15 -0.00230 -0.07124 0.04037
O16 -0.01589 -0.06432 0.08492
O17 0.02294 -0.09340 0.09849
O18 -0.00283 0.04602 0.03389
O19 0.01218 -0.08962 -0.09679
O20 -0.01893 -0.07407 -0.08983
O21 0.00468 0.04079 -0.02639
O22 -0.01777 0.06461 -0.06902
O23 0.02763 0.07682 -0.08876
O24 0.00605 -0.06931 -0.03295
O25 0.01119 0.10324 0.08001
O26 -0.02186 0.05693 0.04445
O27 -0.00370 -0.07340 0.03951
O28 -0.02183 -0.08923 0.08851
O29 0.01302 -0.08441 0.09242
O30 -0.00709 0.03506 0.01470
O31 0.02707 -0.07990 -0.09756
O32 -0.00527 -0.09830 -0.09931
O33 0.00010 0.03930 -0.03031
O34 -0.01875 0.11484 -0.09784
O35 0.03525 0.06997 -0.07923
O36 0.00479 -0.05475 -0.04120
K1 -0.01737 0.02474 0.02407
K2 0.01678 0.03257 -0.02694
K3 0.01709 0.03290 -0.02631
K4 0.00552 -0.00696 -0.01391
K5 -0.01911 0.03487 0.02928
K6 0.01733 0.03249 -0.02685
K7 -0.01180 0.00901 0.00086
K8 -0.01713 0.03054 0.02738
Sb1 0.23562 0.02157 -0.00540
Sb2 -0.21914 -0.00827 -0.00165
Sb3 -0.23558 -0.00904 0.01172
Sb4 0.22107 -0.03605 -0.01370
Sb5 0.23761 -0.00464 -0.01784
Sb6 -0.24436 0.00177 0.02221
Sb7 -0.24010 0.01066 -0.01795
Sb8 0.23893 -0.02090 0.00032
Sb9 0.23075 -0.03459 0.00565
Sb10 -0.23473 0.04196 0.05063
Sb11 -0.23720 -0.02418 0.00988
Sb12 0.24018 0.01622 0.02256
Au1 0.00547 -0.00512 0.00214
Au2 -0.00350 0.02508 0.01924
Tl1 0.00331 -0.02777 -0.00683
Tl2 -0.01141 -0.02328 0.02030

strain zz +1%
stress 0.6953 0.6567 2.5061 0.0129 -0.0100 0.0025
ε∞ 3.650451 3.525356 3.204608 -0.004740 0.000231 0.010535
O1 -0.04347 -0.04125 0.07045
O2 0.06480 -0.04719 -0.19434
O3 -0.00110 0.06615 -0.15013
O4 0.05769 0.02733 -0.20591
O5 -0.05354 0.02869 -0.19952
O6 -0.00112 -0.06178 -0.19900
O7 -0.05952 0.02573 0.19458
O8 0.04680 0.02674 0.18407
O9 -0.00018 -0.06125 0.19931
O10 0.05025 -0.04195 0.17103
O11 -0.06142 -0.04231 0.20013
O12 -0.00616 0.07900 0.17616
O13 -0.06229 -0.05034 -0.20734
O14 0.05565 -0.02125 -0.18666
O15 0.00073 0.08074 -0.20890
O16 0.04934 0.03590 -0.20501
O17 -0.04581 0.02661 -0.19006
O18 0.00105 -0.06408 -0.19367
O19 -0.04507 0.03711 0.20690
O20 0.05637 0.02464 0.20191
O21 -0.00011 -0.05937 0.20751
O22 0.04273 -0.02307 -0.06164
O23 -0.04569 -0.03495 0.17853
O24 0.00114 0.08180 0.18104
O25 -0.06813 -0.03250 -0.15264
O26 0.03533 -0.00500 0.05063
O27 0.01508 0.07770 -0.17933
O28 0.05482 0.03245 -0.19301
O29 -0.05420 0.02335 -0.20595
O30 -0.00587 -0.04732 -0.19413
O31 -0.04369 0.02318 0.18643
O32 0.04404 0.03918 0.19768
O33 0.00087 -0.06421 0.19668
O34 0.06066 -0.04341 0.18755
O35 -0.07611 -0.04127 0.18664
O36 0.02423 0.03861 -0.04318
K1 -0.00068 0.00119 0.00034
K2 -0.00286 0.00445 -0.00355
K3 -0.00317 -0.00685 0.00543
K4 -0.00564 -0.00722 0.00425
K5 0.00183 -0.00178 -0.00479
K6 0.00505 0.00102 0.00338
K7 0.00444 -0.00195 0.00270
K8 0.00185 0.00139 -0.00182
Sb1 0.01112 0.00220 -0.01675
Sb2 -0.00473 0.00793 0.01071
Sb3 -0.00775 0.01201 0.04762
Sb4 -0.00519 0.00563 -0.02590
Sb5 -0.00307 -0.00222 -0.00433
Sb6 -0.01527 0.00081 0.01116
Sb7 0.00215 -0.00736 0.03526
Sb8 0.01337 0.00540 -0.05451
Sb9 -0.00235 0.00277 -0.01244
Sb10 -0.00474 -0.01412 0.02437
Sb11 0.00909 0.00217 0.02578
Sb12 0.00006 -0.00020 -0.03023
Au1 0.01948 -0.02131 -0.00126
Au2 0.00122 -0.00556 -0.00555
Tl1 -0.00517 0.01605 0.02164
Tl2 0.00286 0.01314 -0.03836

strain zz -1%
stress -0.7614 -0.7206 -2.6374 -0.0158 0.0116 -0.0018
ε∞ 3.646419 3.522466 3.190312 -0.005591 0.000648 0.010083
O1 0.04035 0.04167 -0.09726
O2 -0.06819 0.04981 0.19922
O3 -0.00028 -0.07059 0.15422
O4 -0.06199 -0.03021 0.21211
O5 0.05759 -0.03137 0.20599
O6 0.00004 0.06635 0.20473
O7 0.06357 -0.02977 -0.20006
O8 -0.05041 -0.02732 -0.19011
O9 0.00028 0.06416 -0.20640
O10 -0.05210 0.04456 -0.17570
O11 0.06443 0.04622 -0.20653
O12 0.00762 -0.08297 -0.17991
O13 0.06710 0.05391 0.21313
O14 -0.05910 0.02227 0.19242
O15 -0.00186 -0.08759 0.21396
O16 -0.05184 -0.03764 0.21250
O17 0.04905 -0.02917 0.19511
O18 -0.00246 0.06888 0.20059
O19 0.04815 -0.04030 -0.21387
O20 -0.06053 -0.02614 -0.20896
O21 0.00133 0.06491 -0.21442
O22 -0.04061 0.02459 0.08677
O23 0.04706 0.03681 -0.18455
O24 -0.00024 -0.08597 -0.18488
O25 0.07289 0.03469 0.15461
O26 -0.03539 0.00379 -0.07312
O27 -0.01728 -0.08307 0.18213
O28 -0.06091 -0.03620 0.19768
O29 0.05818 -0.02504 0.21290
O30 0.00501 0.05045 0.19875
O31 0.04623 -0.02580 -0.19220
O32 -0.04858 -0.04274 -0.20339
O33 -0.00009 0.07057 -0.20144
O34 -0.06475 0.04615 -0.19194
O35 0.08229 0.04271 -0.18960
O36 -0.02644 -0.03752 0.06413
K1 0.00110 -0.00115 -0.00581
K2 0.00329 -0.00440 0.00963
K3 0.00292 0.00725 0.00012
K4 0.00523 0.00730 -0.00087
K5 -0.00241 0.00162 -0.00025
K6 -0.00520 -0.00187 0.00277
K7 -0.00525 0.00308 -0.00456
K8 -0.00169 -0.00123 -0.00418
Sb1 -0.01025 -0.00415 0.01628
Sb2 0.00844 -0.00905 -0.01431
Sb3 0.00914 -0.01330 -0.04921
Sb4 0.00564 -0.00819 0.02635
Sb5 0.00257 0.00431 0.00404
Sb6 0.01536 0.00037 -0.01349
Sb7 -0.00173 0.00635 -0.03292
Sb8 -0.01539 -0.00288 0.05924
Sb9 0.00043 -0.00362 0.01256
Sb10 0.00761 0.01449 -0.02439
Sb11 -0.00897 -0.00150 -0.02696
Sb12 0.00042 0.00162 0.03405
Au1 -0.01971 0.02391 0.00244
Au2 -0.00325 0.00541 0.00567
Tl1 0.00591 -0.01548 -0.01756
Tl2 -0.00232 -0.01196 0.03478

strain yz +2%
stress -0.0442 -0.0759 -0.0359 1.5660 -0.0029 -0.0031
ε∞ 3.646412 3.525228 3.198833 0.003643 0.000478 0.010166
O1 0.02233 -0.14778 -0.08849
O2 -0.06302 -0.23627 -0.11012
O3 0.01115 -0.06766 0.19075
O4 0.08172 -0.20361 0.07979
O5 -0.06866 -0.21585 0.08379
O6 -0.01269 -0.08580 -0.15615
O7 0.08233 0.18195 0.05730
O8 -0.07867 0.22611 0.06364
O9 -0.00447 0.07931 -0.14520
O10 0.05320 0.23206 -0.09390
O11 -0.07306 0.25696 -0.12506
O12 -0.00762 0.09022 0.15889
O13 0.06120 -0.22701 -0.11260
O14 -0.07529 -0.19196 -0.05335
O15 0.01108 -0.12282 0.19030
O16 0.08266 -0.21029 0.09441
O17 -0.07501 -0.23533 0.07846
O18 0.00481 -0.09118 -0.15521
O19 0.08506 0.22065 0.07804
O20 -0.08493 0.20788 0.05265
O21 -0.00423 0.07784 -0.16160
O22 0.03522 0.15328 -0.07202
O23 -0.07111 0.22275 -0.07449
O24 0.01469 0.11106 0.19043
O25 0.06483 -0.20545 -0.07762
O26 -0.03093 -0.12353 -0.02425
O27 -0.00610 -0.12166 0.19368
O28 0.06321 -0.21855 0.09121
O29 -0.07437 -0.22833 0.07316
O30 -0.00478 -0.07050 -0.12115
O31 0.09425 0.22539 0.05127
O32 -0.06775 0.22345 0.08316
O33 -0.01184 0.08868 -0.16759
O34 0.06763 0.22496 -0.12181
O35 -0.06186 0.21065 -0.09270
O36 0.00591 0.09485 0.10818
K1 -0.00312 -0.04094 0.00182
K2 -0.00078 0.05347 0.00566
K3 -0.00305 0.05056 -0.01256
K4 0.00692 0.02768 -0.01292
K5 -0.00217 -0.05097 0.00201
K6 -0.00447 0.05371 0.00288
K7 0.00974 0.00421 -0.00258
K8 -0.00086 -0.05059 0.00352
Sb1 0.08980 0.03268 0.00590
Sb2 0.11737 -0.01751 0.03227
Sb3 -0.07520 -0.01899 0.03354
Sb4 -0.12361 0.00883 0.02627
Sb5 0.09898 0.02558 -0.02181
Sb6 0.07494 -0.04479 0.01328
Sb7 -0.10514 0.03900 -0.04237
Sb8 -0.07965 0.02420 0.02089
Sb9 0.09322 0.01513 0.03877
Sb10 0.08738 -0.11857 -0.04505
Sb11 -0.06572 -0.01298 0.00169
Sb12 -0.08398 -0.05968 -0.02438
Au1 0.00591 -0.00294 -0.03247
Au2 -0.00298 0.00632 0.02425
Tl1 0.00846 0.00980 -0.00016
Tl2 -0.00688 -0.05767 0.01576

strain yz -2%
stress -0.0297 -0.0827 -0.0932 -1.5670 0.0064 0.0036
ε∞ 3.649123 3.521307 3.195219 -0.013873 0.000387 0.010430
O1 -0.02545 0.15436 0.10993
O2 0.06023 0.24794 0.13157
O3 -0.01231 0.06931 -0.18866
O4 -0.08357 0.19333 -0.05969
O5 0.07048 0.20661 -0.06191
O6 0.01281 0.08076 0.16226
O7 -0.08049 -0.19335 -0.07690
O8 0.07730 -0.23273 -0.08385
O9 0.00380 -0.08510 0.13811
O10 -0.05567 -0.22144 0.07342
O11 0.07456 -0.24335 0.10295
O12 0.00894 -0.09095 -0.16450
O13 -0.05876 0.24055 0.13437
O14 0.07390 0.19974 0.07154
O15 -0.01111 0.12099 -0.18184
O16 -0.08195 0.20215 -0.07205
O17 0.07664 0.22671 -0.05925
O18 -0.00584 0.08791 0.16393
O19 -0.08516 -0.23231 -0.10124
O20 0.08327 -0.21661 -0.07486
O21 0.00505 -0.08186 0.15490
O22 -0.03354 -0.14494 0.04935
O23 0.07359 -0.21570 0.05202
O24 -0.01450 -0.10945 -0.19790
O25 -0.06337 0.21428 0.09301
O26 0.02789 0.13073 0.04490
O27 0.00546 0.11869 -0.18509
O28 -0.06743 0.20677 -0.07119
O29 0.07599 0.22020 -0.05120
O30 0.00354 0.06487 0.12473
O31 -0.09419 -0.23358 -0.07141
O32 0.06682 -0.23564 -0.10500
O33 0.01153 -0.09096 0.16159
O34 -0.06925 -0.21378 0.10327
O35 0.06756 -0.20399 0.07570
O36 -0.00438 -0.09402 -0.12063
K1 0.00408 0.04619 0.00132
K2 0.00032 -0.04746 -0.00870
K3 0.00224 -0.04451 0.01007
K4 -0.00802 -0.03225 0.00809
K5 0.00193 0.05686 0.00165
K6 0.00390 -0.04866 -0.00529
K7 -0.01086 -0.00045 -0.00070
K8 0.00180 0.05664 -0.00010
Sb1 -0.06896 -0.03506 -0.00625
Sb2 -0.13136 0.01450 -0.03689
Sb3 0.05786 0.01722 -0.03274
Sb4 0.14267 -0.01298 -0.02879
Sb5 -0.08161 -0.02383 0.01881
Sb6 -0.09482 0.04494 -0.01055
Sb7 0.08623 -0.03783 0.04248
Sb8 0.09623 -0.02159 -0.01424
Sb9 -0.07586 -0.01930 -0.03995
Sb10 -0.10433 0.11979 0.05136
Sb11 0.04562 0.01200 -0.00461
Sb12 0.10443 0.06288 0.03091
Au1 -0.00625 0.00458 0.03380
Au2 0.00291 -0.00490 -0.02198
Tl1 -0.00799 -0.00653 0.00036
Tl2 0.00743 0.05361 -0.00848

strain xz +2%
stress -0.0909 -0.0418 -0.0896 -0.0046 1.6291 -0.0014
ε∞ 3.648353 3.522571 3.196753 -0.005517 0.009260 0.009912
O1 -0.10895 0.02375 -0.09525
O2 -0.15568 -0.06071 0.15866
O3 -0.22713 0.00669 0.00912
O4 -0.14111 0.08208 0.14502
O5 -0.12064 -0.06788 -0.12332
O6 -0.24583 -0.01080 0.00902
O7 0.15001 0.08160 -0.15253
O8 0.11878 -0.07612 0.11955
O9 0.27456 -0.00149 -0.01472
O10 0.12731 0.04962 0.13623
O11 0.14166 -0.08249 -0.14427
O12 0.23640 -0.00931 -0.02445
O13 -0.13143 0.05522 -0.14418
O14 -0.14589 -0.07192 0.16405
O15 -0.27375 0.00126 0.01859
O16 -0.12848 0.08141 0.12572
O17 -0.11182 -0.07817 -0.11940
O18 -0.24841 0.01164 0.01465
O19 0.12227 0.08555 -0.11149
O20 0.13459 -0.08289 0.13474
O21 0.25686 -0.00217 -0.01797
O22 0.11608 0.03110 0.13057
O23 0.13259 -0.07010 -0.13529
O24 0.27222 0.01134 0.00045
O25 -0.12236 0.05660 -0.17641
O26 -0.11259 -0.03708 0.09043
O27 -0.28500 -0.00637 0.03667
O28 -0.12926 0.06960 0.14835
O29 -0.11850 -0.07531 -0.12867
O30 -0.29938 -0.00238 0.00103
O31 0.12900 0.09377 -0.12478
O32 0.10718 -0.06610 0.09791
O33 0.23144 -0.00631 -0.00502
O34 0.09922 0.06905 0.13805
O35 0.17337 -0.06307 -0.18461
O36 0.14787 -0.00314 0.01155
K1 -0.04789 -0.00063 0.00031
K2 0.05213 0.00278 -0.00784
K3 0.04507 0.00078 -0.00410
K4 0.04136 0.00679 -0.01230
K5 -0.04475 0.00101 0.00351
K6 0.05431 -0.00203 0.00753
K7 0.01463 0.00331 0.00089
K8 -0.05326 0.00155 0.00677
Sb1 0.02765 -0.10273 0.03134
Sb2 -0.08699 -0.07736 -0.02480
Sb3 -0.02560 0.12156 -0.01640
Sb4 -0.05777 0.07052 0.01013
Sb5 -0.00261 -0.10730 -0.01349
Sb6 -0.02833 -0.09965 -0.04392
Sb7 -0.05070 0.10146 -0.01656
Sb8 0.03338 0.11043 0.03790
Sb9 0.11587 -0.09692 -0.01864
Sb10 0.02213 -0.10185 -0.00014
Sb11 0.04361 0.12813 0.04830
Sb12 0.07090 0.10077 -0.00691
Au1 -0.00276 0.00304 -0.01252
Au2 -0.00199 0.00481 0.05881
Tl1 0.06798 0.00383 -0.02343
Tl2 -0.05158 -0.00876 0.00755

strain xz -2%
stress -0.0701 -0.0337 -0.0464 0.0047 -1.6305 0.0023
ε∞ 3.647147 3.524101 3.197430 -0.004871 -0.008382 0.010679
O1 0.10945 -0.02982 0.11025
O2 0.14997 0.05669 -0.14837
O3 0.22635 -0.01437 0.01317
O4 0.13744 -0.07524 -0.13243
O5 0.12360 0.07420 0.13492
O6 0.24574 0.01915 0.01563
O7 -0.14492 -0.07524 0.14023
O8 -0.12071 0.08324 -0.13069
O9 -0.27450 0.00900 -0.01387
O10 -0.12911 -0.05388 -0.14630
O11 -0.13836 0.07777 0.13331
O12 -0.23611 0.00227 0.00241
O13 0.13760 -0.05896 0.15521
O14 0.14070 0.06395 -0.15270
O15 0.27296 -0.01283 0.00617
O16 0.12663 -0.07334 -0.11369
O17 0.11389 0.08440 0.12845
O18 0.24696 -0.00102 0.01205
O19 -0.12039 -0.07915 0.10009
O20 -0.13857 0.09113 -0.14742
O21 -0.25582 0.01204 -0.00949
O22 -0.11789 -0.03461 -0.14787
O23 -0.13204 0.06402 0.12753
O24 -0.27430 -0.02213 -0.02378
O25 0.12954 -0.06206 0.18437
O26 0.10625 0.03274 -0.07689
O27 0.28455 -0.00451 -0.01460
O28 0.12350 -0.06365 -0.13794
O29 0.11989 0.08216 0.14007
O30 0.29919 0.00944 0.02385
O31 -0.12813 -0.08801 0.11462
O32 -0.10958 0.07082 -0.10821
O33 -0.23097 0.01802 -0.01806
O34 -0.10376 -0.07352 -0.14508
O35 -0.16365 0.05589 0.17195
O36 -0.14670 -0.00160 -0.03705
K1 0.04768 -0.00537 0.00253
K2 -0.05121 -0.00877 0.00525
K3 -0.04477 -0.00580 0.00117
K4 -0.04089 -0.00266 0.00860
K5 0.04332 -0.00650 -0.00006
K6 -0.05390 -0.00486 -0.01080
K7 -0.01378 -0.00563 -0.00430
K8 0.05304 -0.00742 -0.00410
Sb1 -0.04731 0.10082 -0.03256
Sb2 0.10967 0.07613 0.02732
Sb3 0.04559 -0.12267 0.01661
Sb4 0.03921 -0.07267 -0.00627
Sb5 -0.01421 0.11196 0.01145
Sb6 0.05046 0.10095 0.04460
Sb7 0.07034 -0.10037 0.02075
Sb8 -0.05673 -0.10827 -0.03586
Sb9 -0.13808 0.09443 0.01278
Sb10 -0.00152 0.10431 -0.00062
Sb11 -0.02559 -0.12786 -0.04811
Sb12 -0.08919 -0.09673 0.00872
Au1 0.00269 -0.00245 0.01446
Au2 0.00211 -0.00498 -0.05787
Tl1 -0.06716 -0.00364 0.01807
Tl2 0.05150 0.01506 -0.00161

strain xy +2%
stress -0.0448 -0.0677 -0.0279 -0.0039 -0.0010 1.6643
ε∞ 3.646451 3.524461 3.198349 -0.005492 -0.000696 0.031617
O1 0.00747 -0.05587 0.00816
O2 0.02286 0.06187 -0.04588
O3 0.14542 -0.00687 0.01708
O4 -0.05393 0.05329 0.07426
O5 -0.04447 -0.04866 -0.05458
O6 -0.12578 -0.00029 -0.00968
O7 -0.05768 -0.06535 0.06215
O8 -0.05239 0.04549 -0.07924
O9 -0.13450 0.00197 -0.00912
O10 0.02149 0.06034 0.04174
O11 0.03666 -0.05779 -0.06970
O12 0.13592 -0.00817 -0.00588
O13 0.01466 -0.04189 0.04953
O14 0.02868 0.06052 -0.05572
O15 0.16321 -0.00134 0.01213
O16 -0.05637 0.05183 0.07354
O17 -0.05662 -0.05043 -0.07616
O18 -0.13426 0.01117 0.00549
O19 -0.04617 -0.03474 0.07243
O20 -0.06294 0.05927 -0.07829
O21 -0.12377 0.00104 -0.00912
O22 0.01923 0.06362 0.00347
O23 0.04445 -0.08031 -0.06778
O24 0.15936 0.00144 0.01105
O25 0.02320 -0.05363 0.05389
O26 0.02159 0.07723 -0.02127
O27 0.15557 -0.00759 0.00574
O28 -0.04335 0.05336 0.06212
O29 -0.04742 -0.03961 -0.06434
O30 -0.14607 0.01156 0.00103
O31 -0.06133 -0.05548 0.08050
O32 -0.03827 0.01587 -0.06453
O33 -0.12733 0.00715 -0.01401
O34 0.01640 0.05332 0.05671
O35 0.06014 -0.09857 -0.05887
O36 0.10826 -0.00333 0.01333
K1 0.05974 0.03281 -0.00023
K2 0.06257 -0.03275 0.00179
K3 0.05481 -0.03420 0.00097
K4 -0.03138 -0.01544 0.00802
K5 0.05619 0.03644 0.00128
K6 0.06232 -0.03592 -0.00031
K7 0.01116 0.02188 0.00346
K8 0.06301 0.03255 0.00349
Sb1 0.04490 -0.46118 0.00266
Sb2 0.07086 0.45251 0.02121
Sb3 -0.04962 0.46641 0.01037
Sb4 0.02397 -0.46344 -0.01918
Sb5 -0.02143 -0.46079 -0.00930
Sb6 -0.01631 0.45635 0.00461
Sb7 -0.07132 0.44372 0.00354
Sb8 -0.06178 -0.44325 0.00048
Sb9 0.06768 -0.45867 -0.01122
Sb10 -0.00143 0.43715 0.00325
Sb11 -0.02621 0.48346 0.03545
Sb12 -0.05881 -0.43126 -0.00148
Au1 0.00272 -0.01313 0.06448
Au2 -0.00700 -0.00573 -0.03062
Tl1 0.02468 -0.00522 -0.00155
Tl2 -0.03126 0.01729 -0.01134

strain xy -2%
stress -0.0157 -0.0421 -0.0365 0.0028 0.0027 -1.6634
ε∞ 3.651830 3.523994 3.197021 -0.004839 0.001532 -0.011092
O1 -0.00796 0.05066 -0.00148
O2 -0.03134 -0.06699 0.05472
O3 -0.14528 -0.00157 -0.00814
O4 0.04975 -0.05108 -0.06581
O5 0.04816 0.05100 0.06282
O6 0.12648 0.00794 0.01492
O7 0.06374 0.06834 -0.07108
O8 0.04801 -0.04099 0.07068
O9 0.13352 0.00332 0.00257
O10 -0.02728 -0.06431 -0.05080
O11 -0.03114 0.05439 0.06147
O12 -0.13703 0.00166 0.00052
O13 -0.00835 0.03970 -0.04183
O14 -0.03507 -0.06526 0.06381
O15 -0.16298 -0.00730 -0.00622
O16 0.05220 -0.04554 -0.06396
O17 0.06183 0.05444 0.08386
O18 0.13338 -0.00200 0.00258
O19 0.04988 0.03771 -0.08117
O20 0.05895 -0.05614 0.06888
O21 0.12407 0.00830 0.00287
O22 -0.01972 -0.06646 -0.01315
O23 -0.03617 0.07449 0.05630
O24 -0.15957 -0.00859 -0.01877
O25 -0.01789 0.05103 -0.04803
O26 -0.02755 -0.08064 0.03064
O27 -0.15396 -0.00070 0.00110
O28 0.03616 -0.04965 -0.05466
O29 0.04927 0.04123 0.07239
O30 0.14463 -0.00508 0.00228
O31 0.06709 0.06098 -0.08981
O32 0.03524 -0.01574 0.05781
O33 0.12646 0.00315 0.00899
O34 -0.02048 -0.05596 -0.06231
O35 -0.05004 0.09153 0.04993
O36 -0.10697 -0.00143 -0.02219
K1 -0.06060 -0.03496 0.00170
K2 -0.06150 0.03109 -0.00282
K3 -0.05414 0.03222 -0.00181
K4 0.03043 0.01459 -0.00870
K5 -0.05785 -0.03838 -0.00012
K6 -0.06120 0.03305 -0.00032
K7 -0.01220 -0.02100 -0.00595
K8 -0.06336 -0.03454 -0.00271
Sb1 -0.03062 0.45741 -0.00736
Sb2 -0.07931 -0.45382 -0.01925
Sb3 0.03811 -0.46496 -0.00723
Sb4 -0.01250 0.46274 0.01783
Sb5 0.03313 0.46349 0.00701
Sb6 0.00214 -0.45564 -0.00319
Sb7 0.05592 -0.44310 0.00155
Sb8 0.07456 0.44860 -0.00203
Sb9 -0.05798 0.45827 0.00695
Sb10 -0.01075 -0.43917 0.00341
Sb11 0.01368 -0.47983 -0.03313
Sb12 0.07268 0.43480 0.00264
Au1 -0.00097 0.01403 -0.06281
Au2 0.00623 0.00624 0.03120
Tl1 -0.02512 0.00795 0.00339
Tl2 0.03120 -0.01350 0.01204
```

For the strain xx, ε∞ xx has the slope (3.672424 − 3.626012)/0.02 = 2.3206. The slope of the inverse is −ε∞⁻¹ (slope) ε∞⁻¹. Here and for the indices, ε∞ is the unstrained one of the permittivity's run, from a mesh of 3×3×2, whose xx, yy, zz, yz, xz and xy are 3.6535, 3.5275, 3.2016, -0.0052, 0.0016, 0.0103. With the light's pairs xx, yy, zz, yz, xz and xy as rows and the strains as columns, and averaged over the symmetry, p with the atoms held is:

```
-0.174  -0.086  -0.015   0.005  -0.002   0.011
-0.093  -0.251  -0.012  -0.008   0.003   0.000
-0.008  -0.018  -0.070  -0.009   0.002  -0.003
 0.007  -0.010  -0.004  -0.039   0.002   0.001
-0.007   0.003   0.002   0.000  -0.038   0.005
 0.013   0.003  -0.002   0.001   0.001  -0.083
```

The strain's forces shift the atoms by the inverse of the force constants times those forces, and the Raman tensors turn the shifts into a further change of ε∞, 4π/V times their product. That adds:

```
 0.115   0.088   0.160   0.007  -0.001  -0.001
 0.089   0.096   0.168  -0.001   0.001  -0.001
 0.097   0.094   0.251   0.000   0.001  -0.001
 0.003   0.012   0.008   0.017  -0.005   0.000
 0.006  -0.002   0.004   0.000   0.024   0.003
-0.002  -0.005  -0.006   0.003   0.011   0.007
```

So the whole tensor is:

```
-0.059   0.002   0.145   0.012  -0.003   0.009
-0.003  -0.154   0.156  -0.009   0.004  -0.001
 0.090   0.076   0.181  -0.009   0.002  -0.004
 0.010   0.003   0.004  -0.022  -0.003   0.001
-0.001   0.000   0.005  -0.001  -0.014   0.007
 0.011  -0.002  -0.007   0.004   0.013  -0.076
```

The strain yy was repeated from a mesh of 4×4×3, which returned these values of ε∞ for its two senses:

```
3.663049 3.557161 3.201260 -0.004119 0.001176 0.010095
3.639834 3.494645 3.197378 -0.006187 0.001624 0.010660
```

Its largest entry is p₃₃ = 0.181. The tests of the frequencies move the ions' part by up to 0.0002, and the Raman tensors' error by up to 0.0081. That repeat moves its column by up to 0.0015. In quadrature, and rounded up, that is ±0.009. The cutoff and the size of the strains weren't tested.

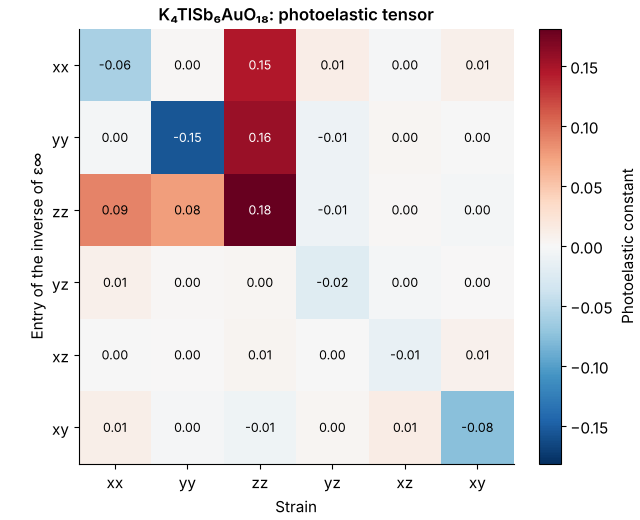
The photoelastic constants of ordering F1-14 (P1), with the atoms free: the change of each entry of the inverse of ε∞ for each strain.

The same stresses and forces give the elastic constants in GPa, with the atoms free:

```
168.0   83.2   32.6   -0.9   -2.5   -1.0
 83.2  167.8   27.9    0.2    4.0   -0.6
 32.6   27.9  121.3    1.6    1.3   -0.5
 -0.9    0.2    1.6   18.5   -0.5    2.5
 -2.5    4.0    1.3   -0.5   22.2    0.0
 -1.0   -0.6   -0.5    2.5    0.0   41.0
```

Their inverse gives the strains for a pressure of 1 GPa as -0.2963, -0.3399, -0.6686, 0.0538, 0.0680, -0.0240%. Through p, ε∞ then changes by 0.01069, 0.00637 and 0.01783 along x, y and z, and over 2n that is 0.00280, 0.00170 and 0.00498 in the index for each GPa.

Sound bends light in proportion to n⁶p²/ρv³. The density ρ is 5640 kg/m³, and the speed v of a compression along each axis, taken as √(C/ρ) with that axis's own constant, is 5458, 5454 and 4637 m/s. With the light's polarisation as rows and the sound's direction as columns, the figures in 10⁻¹⁵ s³/kg are:

```
0.18  0.00  1.83
0.00  1.14  1.91
0.29  0.21  1.92
```

That leaves out the coupling to shear waves along an axis of low symmetry.

The error bars are numerical, and rounded up. They leave out the functional's own error, which is usually the larger, and all effects of temperature.

```
Our DFT code, r²SCAN+rVV10, the stress and forces of a strained cell: 60 atoms (P1 at rest), 4×4×2 k-points, 500 eV, 27 s (median of 12 runs) on one NVIDIA GB200 GPU
Our DFT code, r²SCAN, ε∞ of a strained cell: 60 atoms (P1 at rest), 3×3×2 k-points, 500 eV, 112 s (median of 12 runs) on one NVIDIA GB200 GPU
Our DFT code, r²SCAN, ε∞ of a strained cell, from a finer mesh: 60 atoms (P1 at rest), 4×4×3 k-points, 500 eV, 5.0 min (median of 2 runs) on one NVIDIA GB200 GPU
```
